# The statistical mechanics of K2Tl2Ag2Sn9Au3Cl27

The nominal charges in K2Tl2Ag2Sn9Au3Cl27 are K +1, Tl +1, Ag +1, Sn +2, Au +1 and Cl -1. This works out the orderings within each of its polymorphs, which polymorph is lowest at each temperature, and whether it would split into other compounds. These energies come from a learned interatomic potential, not from DFT, and are for static structures at zero pressure. Heights are in meV per atom above the lowest state that the search found. A structure is given by its space group, its conventional cell in Å and degrees, and one atom of each site, with its Wyckoff position and fractional coordinates. Wave vectors and meshes refer to the primitive cell that was calculated, which isn't always the one printed. An atom's neighbours are those within 1.2 times the distance of its nearest, with each distance scaled by the two atoms' covalent radii, and any within the sum of those radii.

## Exchanges

The energy in eV to exchange two atoms and relax, from the cheapest to the dearest exchange tried:
In S5, in a cell of 45 atoms: K with Ag, 0.14 to 0.34; K with Sn, 0.74 to 1.65; K with Au, 1.61 to 2.57; K with Tl, 0.01 to 0.05; Ag with Sn, 0.66 to 1.31; Ag with Au, 0.90 to 1.28; Ag with Tl, 0.15 to 0.32; Sn with Au, 0.95 to 2.61; Sn with Tl, 0.39 to 1.56; Au with Tl, 1.60 to 2.96.
In S13, in a cell of 45 atoms: K with Ag, -0.10 to 0.37; K with Sn, 0.48 to 2.33; K with Au, 1.03 to 2.41; K with Tl, 0.02 to 0.03; Ag with Sn, 0.08 to 1.27; Ag with Au, 0.70 to 1.18; Ag with Tl, 0.11 to 0.36; Sn with Au, 1.18 to 3.23; Sn with Tl, 0.70 to 1.40; Au with Tl, 0.75 to 2.21.
In S15, in a cell of 45 atoms: K with Ag, -0.12 to 0.30; K with Sn, 0.62 to 2.25; K with Au, 0.74 to 2.32; K with Tl, -0.02 to 0.04; Ag with Sn, 0.27 to 1.34; Ag with Au, 0.78 to 1.24; Ag with Tl, 0.11 to 0.37; Sn with Au, 1.11 to 2.64; Sn with Tl, 0.66 to 1.45; Au with Tl, 1.12 to 2.43.
In S17, in a cell of 45 atoms: K with Ag, -0.12 to 0.29; K with Sn, 0.49 to 2.08; K with Au, 0.97 to 2.25; K with Tl, 0.00 to 0.03; Ag with Sn, 0.49 to 1.44; Ag with Au, 0.69 to 1.22; Ag with Tl, 0.12 to 0.37; Sn with Au, 1.40 to 2.67; Sn with Tl, 0.69 to 1.41; Au with Tl, 0.76 to 2.11.
In S19, in a cell of 45 atoms: K with Ag, 0.11 to 0.35; K with Sn, 0.77 to 1.65; K with Au, 0.73 to 2.56; K with Tl, -0.03 to 0.03; Ag with Sn, 0.55 to 1.17; Ag with Au, 0.74 to 1.21; Ag with Tl, -0.10 to 0.34; Sn with Au, 1.42 to 2.72; Sn with Tl, 0.47 to 1.57; Au with Tl, 1.00 to 2.46.
In S20, in a cell of 45 atoms: K with Ag, 0.11 to 0.41; K with Sn, 0.92 to 1.66; K with Au, 1.10 to 2.47; K with Tl, -0.03 to 0.03; Ag with Sn, 0.54 to 1.46; Ag with Au, 0.75 to 1.20; Ag with Tl, -0.09 to 0.33; Sn with Au, 1.30 to 2.81; Sn with Tl, 0.39 to 1.29; Au with Tl, 0.76 to 1.86.
In S32, in a cell of 45 atoms: K with Ag, 0.07 to 0.41; K with Sn, 0.70 to 1.72; K with Au, 1.38 to 1.88; K with Tl, 0.02; Ag with Sn, 0.02 to 1.29; Ag with Au, 0.94 to 1.31; Ag with Tl, -0.07 to 0.36; Sn with Au, 0.90 to 2.76; Sn with Tl, 0.51 to 1.38; Au with Tl, 1.01 to 1.99.
In S33, in a cell of 45 atoms: K with Ag, 0.13 to 0.38; K with Sn, 1.00 to 1.74; K with Au, 1.63 to 2.43; K with Tl, -0.03 to 0.02; Ag with Sn, 0.40 to 1.16; Ag with Au, 0.91 to 1.37; Ag with Tl, 0.03 to 0.41; Sn with Au, 1.18 to 2.68; Sn with Tl, 0.77 to 1.64; Au with Tl, 1.39 to 2.05.
In S35, in a cell of 45 atoms: K with Ag, 0.10 to 0.38; K with Sn, 0.56 to 1.39; K with Au, 0.90 to 1.67; K with Tl, 0.00 to 0.07; Ag with Sn, 0.44 to 1.81; Ag with Au, 0.98 to 1.25; Ag with Tl, 0.00 to 0.31; Sn with Au, 1.10 to 2.97; Sn with Tl, 0.28 to 1.91; Au with Tl, 0.98 to 2.06.
In S36, in a cell of 45 atoms: K with Ag, -0.16 to 0.16; K with Sn, 0.63 to 1.74; K with Au, 1.51 to 2.40; K with Tl, 0.03 to 0.06; Ag with Sn, -0.05 to 1.22; Ag with Au, 0.77 to 1.20; Ag with Tl, 0.00 to 0.25; Sn with Au, 0.63 to 2.66; Sn with Tl, 0.44 to 1.41; Au with Tl, 1.17 to 2.14.
In S37, in a cell of 45 atoms: K with Ag, -0.06 to 0.39; K with Sn, 0.43 to 1.15; K with Au, 1.23 to 2.01; K with Tl, -0.01 to 0.03; Ag with Sn, 0.42 to 1.21; Ag with Au, 0.97 to 1.24; Ag with Tl, -0.17 to 0.15; Sn with Au, 0.88 to 2.55; Sn with Tl, 0.34 to 1.23; Au with Tl, 0.88 to 2.61.
In S38, in a cell of 45 atoms: K with Ag, -0.05 to 0.40; K with Sn, 0.43 to 1.50; K with Au, 1.25 to 2.12; K with Tl, -0.01 to 0.03; Ag with Sn, 0.33 to 1.14; Ag with Au, 0.96 to 1.06; Ag with Tl, -0.17 to 0.18; Sn with Au, 0.77 to 2.58; Sn with Tl, 0.22 to 1.52; Au with Tl, 0.88 to 2.66.
In S3245, in a cell of 45 atoms: K with Ag, -0.28 to 0.20; K with Sn, -0.22 to 0.47; K with Au, 0.23 to 1.51; K with Tl, 0.03 to 0.04; Ag with Sn, 0.04 to 0.96; Ag with Au, -0.23 to 0.41; Ag with Tl, -0.17 to 0.29; Sn with Au, 0.09 to 0.59; Sn with Tl, -0.29 to 0.78; Au with Tl, 0.04 to 1.02.

## Framework F1

Framework F1 was taken from state S5. In its cell of 45 atoms, K, Ag, Au and Tl share sites, which gives 7560 arrangements. With the shared sites taken as alike it has space group P1, and 1 symmetry operations map the cell on itself. 1251 distinct ones were relaxed. A lattice cluster expansion proposed most of them, by importance sampling, but every energy is the potential's own. In 1137 the atoms left the framework as they relaxed. Most random orderings don't keep this framework.

At 300 K, kT = 0.02585 eV. For F1, the 10 largest terms g exp(−ΔE/kT), with ΔE in eV for the cell of 45 atoms above its lowest ordering, and g the number of arrangements that an ordering stands for:
1 × exp(−0.0000/0.02585) = 1
1 × exp(−0.0083/0.02585) = 0.7247
1 × exp(−0.0092/0.02585) = 0.6999
1 × exp(−0.0451/0.02585) = 0.1745
1 × exp(−0.0485/0.02585) = 0.1531
1 × exp(−0.0523/0.02585) = 0.1323
1 × exp(−0.1072/0.02585) = 0.0158
1 × exp(−0.1138/0.02585) = 0.01225
1 × exp(−0.1144/0.02585) = 0.01198
1 × exp(−0.1228/0.02585) = 0.008664
The other 1241 orderings add 0.02994.
Z = 2.963, so F = −kT ln Z = -0.0281 eV for the cell, or -0.62 meV/atom. The mean ΔE is 0.0152 eV, so S = ln Z + ⟨ΔE⟩/kT = 1.086 + 0.588 = 1.674 k for the cell, against ln 7560 = 8.931 k for a random arrangement.

At 900 K, kT = 0.07756 eV. For F1, the 10 largest terms g exp(−ΔE/kT), with ΔE in eV for the cell of 45 atoms above its lowest ordering, and g the number of arrangements that an ordering stands for:
1 × exp(−0.0000/0.07756) = 1
1 × exp(−0.0083/0.07756) = 0.8982
1 × exp(−0.0092/0.07756) = 0.8879
1 × exp(−0.0451/0.07756) = 0.5588
1 × exp(−0.0485/0.07756) = 0.535
1 × exp(−0.0523/0.07756) = 0.5096
1 × exp(−0.1072/0.07756) = 0.2509
1 × exp(−0.1138/0.07756) = 0.2305
1 × exp(−0.1144/0.07756) = 0.2288
1 × exp(−0.1228/0.07756) = 0.2054
The other 1241 orderings add 3.182.
Z = 8.487, so F = −kT ln Z = -0.1659 eV for the cell, or -3.69 meV/atom. The mean ΔE is 0.1031 eV, so S = ln Z + ⟨ΔE⟩/kT = 2.139 + 1.330 = 3.468 k for the cell, against ln 7560 = 8.931 k for a random arrangement.

For F1 against temperature: the mean energy and the free energy of the arrangements (meV/atom above the lowest state, without vibrations), their entropy and heat capacity (k per atom), the lowest ordering's share, and the Warren–Cowley parameters of nearest shared sites (K-Ag, K-Au, K-Tl, Ag-Au, Ag-Tl, Au-Tl), which are negative where unlike neighbours are commoner than by chance. Where the atoms' sizes differ much, that shell can miss the longer bonds, and since the parameters are normalised by the overall composition they can then pass their usual bounds. An ordering's symmetry copies count as arrangements here. A random arrangement's entropy is 0.198 k per atom.
100 K: E +0.8, F +0.6, S 0.022, C 0.009, lowest 58%, α 1.00 1.00 1.00 1.00 1.00 1.00
200 K: E +0.9, F +0.4, S 0.030, C 0.014, lowest 42%, α 1.00 1.00 1.00 1.00 1.00 1.00
300 K: E +1.1, F +0.1, S 0.037, C 0.022, lowest 34%, α 1.00 1.00 1.00 1.00 1.00 1.00
450 K: E +1.4, F -0.5, S 0.049, C 0.036, lowest 25%, α 1.00 1.00 1.00 1.00 1.00 1.00
600 K: E +2.0, F -1.2, S 0.060, C 0.043, lowest 19%, α 1.00 1.00 1.00 1.00 1.00 1.00; 3.3% has left the framework
750 K: E +2.5, F -2.0, S 0.070, C 0.041, lowest 15%, α 1.00 1.00 1.00 1.00 1.00 1.00; 6.9% has left the framework
900 K: E +3.0, F -3.0, S 0.077, C 0.036, lowest 12%, α 1.00 1.00 1.00 1.00 1.00 1.00; 11% has left the framework
1050 K: E +3.4, F -4.0, S 0.082, C 0.030, lowest 10%, α 1.00 1.00 1.00 1.00 1.00 1.00; 14% has left the framework
1200 K: E +3.8, F -5.1, S 0.086, C 0.025, lowest 8.0%, α 1.00 1.00 1.00 1.00 1.00 1.00; 17% has left the framework
1500 K: E +4.3, F -7.4, S 0.091, C 0.019, lowest 6.0%, α 1.00 1.00 1.00 0.99 1.00 1.00; 21% has left the framework
1800 K: E +4.8, F -9.7, S 0.094, C 0.017, lowest 4.8%, α 1.00 1.00 1.00 0.96 1.00 1.00; 24% has left the framework

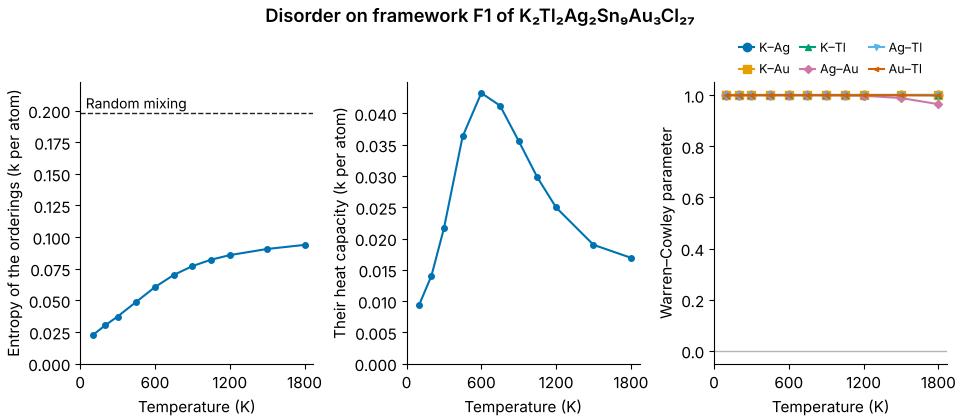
The orderings of framework F1 in equilibrium, without vibrations. Their entropy is 0.037 k per atom at 300 K and 0.077 at 900 K, against 0.198 for random mixing. A negative Warren–Cowley parameter means that unlike neighbours are commoner than by chance; up to 24% of the weight is on orderings that left the framework.

The lowest ordering of F1:
P1; a 10.192, b 10.577, c 12.872, α 71.7, β 89.2, γ 81.3
K 0.960 0.023 0.645
K 0.593 0.047 0.292
Tl 0.581 0.193 0.864
Tl 0.521 0.775 0.783
Ag 0.831 0.515 0.638
Ag 0.429 0.771 0.081
Sn 0.203 0.123 0.963
Sn 0.110 0.397 0.482
Sn 0.006 0.894 0.301
Sn 0.430 0.703 0.430
Sn 0.235 0.415 0.111
Sn 0.155 0.565 0.784
Sn 0.843 0.393 0.992
Sn 0.880 0.813 0.968
Sn 0.554 0.288 0.498
Au 0.096 0.373 0.954
Au 0.347 0.468 0.471
Au 0.170 0.681 0.383
Cl 0.406 0.099 0.074
Cl 0.182 0.889 0.058
Cl 0.323 0.066 0.816
Cl 0.369 0.521 0.708
Cl 0.055 0.311 0.672
Cl 0.079 0.206 0.436
Cl 0.895 0.526 0.424
Cl 0.862 0.954 0.432
Cl 0.829 0.888 0.185
Cl 0.613 0.704 0.546
Cl 0.341 0.928 0.416
Cl 0.553 0.749 0.266
Cl 0.693 0.298 0.350
Cl 0.362 0.286 0.274
Cl 0.405 0.556 0.030
Cl 0.184 0.781 0.798
Cl 0.112 0.566 0.195
Cl 0.035 0.662 0.611
Cl 0.052 0.111 0.206
Cl 0.703 0.231 0.074
Cl 0.702 0.478 0.822
Cl 0.748 0.551 0.079
Cl 0.623 0.884 0.968
Cl 0.827 0.783 0.784
Cl 0.897 0.063 0.876
Cl 0.553 0.052 0.561
Cl 0.724 0.279 0.630
K has 7 or 9 Cl at 3.10–3.49 Å; Tl has 7 or 9 Cl at 3.08–3.67 Å; Ag has 4 or 6 Cl at 2.61–2.90 Å; Sn has 3 Cl at 2.34–2.61 Å; Au has 2 to 8 Cl at 3.12–4.29 Å (uncounted ones from 4.07); Sn–Au contacts of 2.54–2.60 Å.
Volume 28.93 Å³/atom. Energy +0.7 meV/atom.

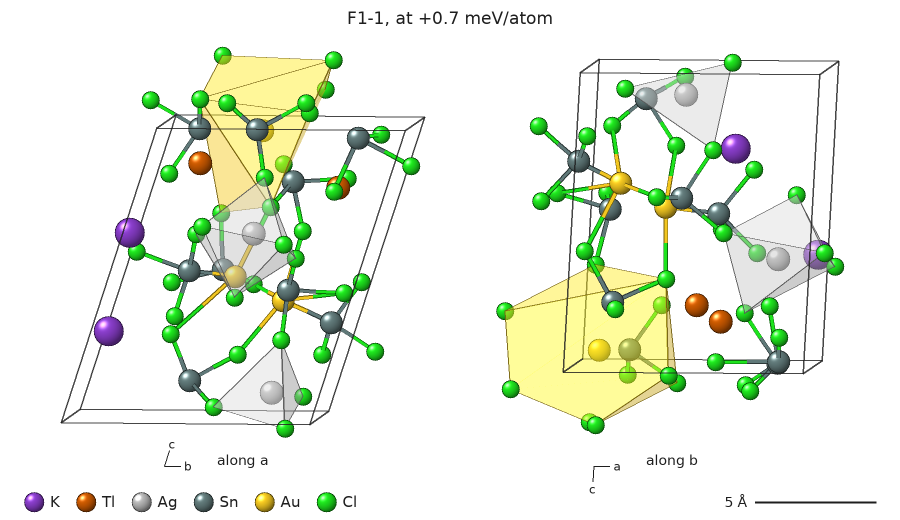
F1-1, at +0.7 meV/atom, seen along a (left) and along b (right), with its conventional cell outlined. Polyhedra are drawn round Ag and Au where four to nine neighbours enclose it, and the bonds of K and Tl are left out.

The special quasirandom structure of F1, relaxed:
P1; a 10.464, b 10.634, c 12.897, α 87.8, β 67.0, γ 84.6
K 0.937 0.112 0.363
K 0.176 0.534 0.206
Tl 0.262 0.719 0.753
Tl 0.992 0.408 0.685
Ag 0.630 0.909 0.071
Ag 0.466 0.168 0.388
Sn 0.877 0.785 0.059
Sn 0.596 0.891 0.526
Sn 0.079 0.983 0.685
Sn 0.353 0.586 0.467
Sn 0.627 0.767 0.886
Sn 0.353 0.907 0.217
Sn 0.619 0.169 0.034
Sn 0.179 0.107 0.993
Sn 0.706 0.455 0.518
Au 0.928 0.368 0.998
Au 0.545 0.659 0.527
Au 0.390 0.502 0.842
Cl 0.947 0.649 0.891
Cl 0.123 0.822 0.996
Cl 0.882 0.627 0.195
Cl 0.414 0.627 0.267
Cl 0.686 0.966 0.332
Cl 0.783 0.950 0.565
Cl 0.437 0.075 0.596
Cl 0.040 0.150 0.563
Cl 0.102 0.154 0.811
Cl 0.279 0.378 0.463
Cl 0.116 0.676 0.550
Cl 0.319 0.424 0.714
Cl 0.698 0.314 0.666
Cl 0.746 0.645 0.719
Cl 0.447 0.591 0.976
Cl 0.129 0.828 0.267
Cl 0.465 0.882 0.813
Cl 0.327 0.946 0.407
Cl 0.827 0.984 0.812
Cl 0.749 0.359 0.939
Cl 0.505 0.300 0.201
Cl 0.472 0.231 0.934
Cl 0.124 0.356 0.039
Cl 0.241 0.122 0.200
Cl 0.930 0.095 0.119
Cl 0.958 0.437 0.432
Cl 0.688 0.307 0.387
K has 6 or 7 Cl at 3.04–3.45 Å; Tl has 5 or 10 Cl at 3.08–3.63 Å; Ag has 2 or 6 Cl at 2.64–3.72 Å; Sn has 3 Cl at 2.35–2.78 Å; Au has 2 or 12 Cl at 2.28–4.47 Å (uncounted ones from 3.23); Sn–Au contacts of 2.57–2.61 Å.
Volume 29.22 Å³/atom. Energy +54.6 meV/atom.

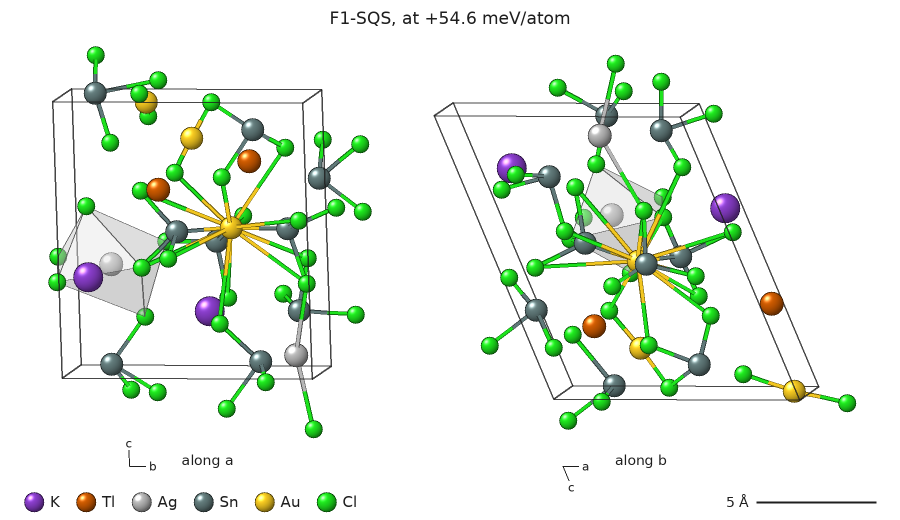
F1-SQS, at +54.6 meV/atom, seen along a (left) and along b (right), with its conventional cell outlined. Polyhedra are drawn round Ag where four to nine neighbours enclose it, and the bonds of K and Tl are left out.

## Competing phases

608 phases of these elements were relaxed in the same potential. They are known or predicted structures, some with an element swapped. The lowest mixture of them with the composition K2Tl2Ag2Sn9Au3Cl27, by shares of the atoms, with formation energies in eV per atom:
0.0444 of AgCl (Fm-3m), -0.5526
0.2000 of Tl2SnCl6 (P-1), -1.0930
0.4667 of SnCl2 (Pnma), -1.0599
0.2000 of K2SnCl6 (P21/c), -1.6246
0.0889 of AgAu3 (Pm-3m), -0.0521
The mixture's formation energy is -1.0673 and that of the lowest state of K2Tl2Ag2Sn9Au3Cl27 is -0.9884 eV per atom, so the crystal lies 78.9 meV/atom above the mixture at 0 K, without zero-point energy. At 0 K in this potential, K2Tl2Ag2Sn9Au3Cl27 is unstable against decomposition into AgCl, Tl2SnCl6, SnCl2, K2SnCl6 and AgAu3. A competing phase that the list lacks would raise that height.

Other phases, with the space group that each started in, its formation energy in eV per atom and its height in meV per atom above that mixture's plane, which isn't unique, as the mixture has fewer phases than elements:
Ag3Au5 (Cmmm) -0.062, 0
Ag3Au7 (C2/m) -0.055, 0
Ag2Au3 (P4/m) -0.063, 0
AgAu (P4/mmm) -0.070, +1
AgAu2 (Immm) -0.057, +2
K2SnCl6 (Fm-3m) -1.623, +2
Ag3Au4 (Immm) -0.064, +2
AgAu3 (I4/mmm) -0.050, +2
AgAu (Imma) -0.069, +2
Ag3Au8 (C2/m) -0.051, +2
Ag5Au7 (P-1) -0.061, +4
Ag2SnCl6 (Pnnm) -0.815, +6
SnCl2 (P63/m) -1.053, +6
AgAu4 (I4/m) -0.040, +8
AgAu3 (P63/mmc) -0.043, +9
Ag4Au5 (I4/mmm) -0.056, +11
Ag4Au3 (Immm) -0.065, +12
Ag3Au13 (Amm2) -0.036, +12
Ag2Au7 (P-31m) -0.038, +12
Ag2Au5 (C2/c) -0.041, +14
AgAu7 (Fm-3m) -0.027, +16
Ag3Au2 (C2/m) -0.062, +17
AgAu (R-3m) -0.054, +17
AgAu8 (I4/mmm) -0.023, +18
Ag5Au4 (I4/mmm) -0.056, +20
SnCl4 (C2/c) -1.013, +21
Ag5Au3 (I-4m2) -0.059, +21
SnCl4 (P21/c) -1.012, +22
TlSn2Cl5 (I4/mcm) -1.063, +23
AgAu5 (Cm) -0.022, +23
Ag2Au (Immm) -0.060, +24
SnCl4 (Pa-3) -1.009, +25
KSn2Cl5 (I4/mcm) -1.360, +26
Ag3Sn2Cl7 (Cmc21) -0.781, +26
AgSnCl3 (R3c) -0.829, +28
Ag7Au5 (Pmm2) -0.046, +31
Ag7Au3 (C2/m) -0.055, +32
Au (Fm-3m) 0.000, +33
Au (Immm) 0.000, +33
Ag8Au3 (C2/m) -0.053, +36
Ag3Au (I4/mmm) -0.051, +40
Ag3Au (Pm-3m) -0.051, +40
Au (P63/mmc) 0.009, +41
Au (Cmcm) 0.009, +42
Ag5Au2 (C2/c) -0.045, +43
Ag3Au (P63/mmc) -0.045, +46
AgSn3Cl7 (P21) -0.922, +46
KAg5Cl6 (C2/m) -0.804, +50
Ag4Au (I4/m) -0.042, +52
AgAu6 (R-3) 0.011, +54
Ag7Au2 (P-31m) -0.036, +56
AgCl (P63mc) -0.495, +58
Ag13Au3 (Amm2) -0.036, +60
KSnCl3 (P21/c) -1.520, +61
TlSnCl3 (P21/c) -1.041, +62
Ag5Au (Cmmm) -0.034, +62
KSnCl3 (Pnma) -1.516, +65
K2Sn5Cl12 (C2/m) -1.265, +70
Ag13Au2 (P-1) -0.026, +73
Ag7Au (Fm-3m) -0.026, +74
Ag8Au (I4/mmm) -0.024, +78
Ag3SnAu12 (P4/mmm) -0.040, +80
KSnCl3 (R3c) -1.500, +81
Tl5SnCl9 (Pmc21) -1.038, +85
TlSnCl3 (R-3) -1.018, +85
TlSnCl3 (Cmcm) -1.017, +85
Ag6Au5 (C2/m) 0.014, +89
AgSnAu14 (P4/mmm) -0.021, +89
K2Ag3Cl5 (C2/m) -1.187, +90
KAg3Cl4 (I-42m) -0.909, +96
Ag5SnAu6 (Immm) -0.065, +96
K2SnCl4 (Cc) -1.705, +99
Tl3SnCl7 (Cm) -1.005, +101
Ag7Cl8 (Fm-3m) -0.480, +102
Ag6SnAu5 (Immm) -0.064, +104
Ag6Au (R-3m) 0.006, +105
Ag2SnAu9 (P4/mmm) -0.036, +106
Tl3SnCl5 (P41) -1.024, +107
K2Sn3Cl8 (C2/m) -1.353, +108
Ag2SnAu8 (C2/m) -0.044, +108
Ag (Fm-3m) 0.000, +110
Ag (P63/mmc) 0.001, +111
Ag (P63/mmc) 0.004, +114
Tl2Sn3Cl8 (C2/m) -0.978, +115
Ag7SnAu4 (C2/m) -0.058, +116
KAgCl2 (P21/c) -1.341, +116
K3SnCl6 (R-3) -1.715, +120
Ag5SnAu4 (P-1) -0.065, +122
Ag12SnAu3 (P4/mmm) -0.039, +124
KAgCl2 (Cmcm) -1.333, +124
Ag2SnAu6 (C2/m) -0.048, +130
KAg2Cl3 (Cmc21) -1.025, +130
Ag5Cl6 (C2/m) -0.461, +132
KAg5Cl7 (Cmcm) -0.733, +132
Ag4SnAu4 (I4/mmm) -0.061, +135
TlSnCl3 (Cm) -0.967, +136
K2AgCl3 (Pnma) -1.624, +136
K2SnCl4 (Cmmm) -1.666, +139
Ag2SnAu5 (Pbam) -0.056, +140
Ag3SnCl8 (C222) -0.645, +145
AgSnAu6 (P-6m2) -0.039, +148
Ag9SnAu2 (P4/mmm) -0.036, +151
SnAu8 (Immm) -0.009, +152
Ag14SnAu (Amm2) -0.016, +156
Ag8SnAu2 (C2/m) -0.037, +157
K4SnCl6 (R-3c) -1.848, +160
SnAu7 (P-1) -0.010, +167
Ag5SnAu2 (Pbam) -0.058, +168
Ag4Cl5 (P-1) -0.429, +173
Tl6SnCl8 (R-3) -0.971, +174
Ag6SnCl12 (R-3) -0.548, +178
KAgCl2 (P4/nmm) -1.279, +178
K4AgCl5 (I4) -1.821, +179
KAg6Cl8 (R-3) -0.644, +180
K3AgCl4 (R3m) -1.728, +182
K5AgCl6 (C2/m) -1.878, +183
KAg4Cl6 (P1) -0.737, +185
KCl (Fm-3m) -2.177, +185
TlCl (Pm-3m) -0.981, +186
AgSnAu4 (C2/m) -0.051, +188
K5TlCl6 (C2/m) -1.971, +192
TlCl (Cmcm) -0.973, +193
K4TlCl5 (I4/m) -1.930, +194
K3TlCl4 (I4/mmm) -1.869, +195
K2TlAgCl6 (P21/c) -1.293, +195
Ag3Cl4 (P-1) -0.418, +198
K2TlCl3 (Immm) -1.766, +198
Ag3SnAu2 (Fddd) -0.065, +199
Ag6SnAu (Pmm2) -0.035, +200
KTlCl2 (P4/mmm) -1.564, +201
Ag2SnCl7 (C2/c) -0.636, +201
KTlCl2 (Fd-3m) -1.562, +203
SnAu5 (R32) -0.022, +203
KTl2Cl3 (Immm) -1.362, +204
KTl4Cl5 (Immm) -1.201, +205
KTl3Cl4 (Cmmm) -1.260, +206
KTl5Cl6 (C2/m) -1.160, +206
TlCl (Fm-3m) -0.959, +207
KCl (P63/mmc) -2.147, +216
Tl2Cl3 (Pnma) -0.914, +218
K3TlCl6 (P21/c) -1.630, +220
Ag8Sn (I4/mmm) -0.008, +221
Ag3Cl4 (I41/amd) -0.391, +225
K3Ag2Cl6 (I4/mmm) -1.348, +232
KAg5Cl8 (P1) -0.641, +233
K3TlCl6 (P21/c) -1.616, +234
Ag7Sn (Fm-3m) -0.011, +234
KCl (Pm-3m) -2.127, +235
Ag5Cl7 (P-1) -0.390, +237
SnAu4 (I4/m) -0.026, +238
KTl3Cl6 (P21/c) -1.133, +238
K2Ag3Cl6 (P-62m) -1.013, +238
K2Ag2Cl5 (P4/mmm) -1.167, +239
K2TlAgCl6 (Fm-3m) -1.247, +241
KTlCl3 (C2/c) -1.364, +246
Ag13Sn2 (P-1) -0.006, +247
K4AgCl6 (P4/mnc) -1.647, +262
KTlCl4 (I41/a) -1.245, +263
K3Ag4Cl9 (R3) -1.024, +263
Tl5Cl9 (R-3c) -0.852, +266
KTl2Cl4 (C2/m) -1.214, +270
Ag5Sn (R32) -0.018, +272
TlAg8 (I4/mmm) 0.026, +272
K3TlCl4 (Pmmn) -1.792, +272
K3Tl4Cl8 (C2/m) -1.361, +273
Ag6Sn (R-3m) 0.009, +273
KTlCl4 (Pnna) -1.235, +274
KTlCl4 (P21/c) -1.234, +274
TlCl2 (I41/a) -0.834, +275
K6Tl3Cl14 (P3) -1.473, +280
Ag2Cl3 (C2/c) -0.360, +281
K3Tl2Cl9 (R-3c) -1.348, +282
K2AgCl4 (P4/mmm) -1.367, +283
TlCl2 (Pnna) -0.825, +285
KAg7Cl12 (Im-3) -0.536, +286
KAgCl3 (Pnma) -1.078, +287
TlAg7 (Fm-3m) 0.033, +296
K3Ag2Cl7 (I4/mmm) -1.235, +296
SnAu3 (Pmmn) -0.025, +296
SnAu3 (Cmcm) -0.022, +300
K4Ag3Cl10 (I4/mmm) -1.181, +301
KAg6Au6 (Immm) -0.050, +303
KAgCl3 (R3c) -1.059, +306
Tl5Cl6 (C2/m) -0.845, +306
Ag4Sn (I4/m) -0.019, +307
Ag2Cl3 (R-3c) -0.334, +307
KAgCl3 (Pm-3m) -1.056, +309
KAgCl3 (P4mm) -1.056, +309
Tl3Au3Cl8 (C2/c) -0.552, +311
KAg3Cl6 (Cmmm) -0.687, +316
K3TlCl6 (Fm-3m) -1.532, +318
K3Au3Cl8 (C2/c) -1.056, +319
K3AuCl6 (P21/c) -1.398, +321
K2AuCl3 (Pnma) -1.423, +323
TlAuCl3 (P21/c) -0.547, +324
KAuCl3 (R-3c) -1.025, +325
KAuCl3 (P21/c) -1.025, +325
TlAuCl3 (P-1) -0.546, +326
Sn2Au5 (C2/c) -0.035, +328
K2AuCl4 (P4/mmm) -1.311, +328
AgAuCl4 (C2/c) -0.359, +328
Ag5Cl8 (C2/m) -0.326, +329
TlAu5 (P6/mmm) 0.079, +329
KAu12 (I4/mmm) 0.012, +329
KTlCl3 (Fm-3m) -1.281, +330
Ag3Cl5 (P-1) -0.328, +335
KAuCl4 (P21/c) -0.955, +336
KAuCl4 (Pc) -0.955, +336
KAg8Au4 (I4/mmm) -0.025, +340
KAuCl4 (C2/c) -0.950, +340
Tl3Cl7 (Pna21) -0.758, +340
Sn3Au8 (P-1) -0.006, +342
TlAuCl4 (C2/c) -0.549, +343
Ag3Sn (Pmmn) -0.033, +346
Ag3Sn (Cmcm) -0.032, +348
K2AgAuCl6 (Fm-3m) -1.007, +350
Ag3Sn (P63/mmc) -0.028, +351
Sn3Au7 (C2/m) -0.020, +359
Ag10Sn3 (P63) 0.002, +361
Ag10Sn3 (P63/m) 0.002, +361
KAg6Cl12 (R-3) -0.492, +368
SnAu2 (Pnma) -0.047, +371
K2Ag2Au15 (R-3m) -0.058, +372
KAuCl3 (I4/mmm) -0.976, +374
K2Ag3Cl8 (P4/mmm) -0.828, +384
Tl2Au7 (R-3m) 0.063, +385
TlCl3 (C2/m) -0.693, +388
TlCl3 (P-1) -0.693, +388
TlAuCl3 (P21/c) -0.477, +395
Ag3AuCl8 (C2/m) -0.294, +400
Ag8Sn3 (C2/m) -0.004, +400
KAuCl3 (P21/c) -0.947, +403
TlAuCl3 (Pm-3m) -0.464, +407
Ag2AuCl6 (P21/c) -0.282, +410
TlAu3 (C2/m) 0.055, +414
AuCl (I41/amd) -0.088, +426
KTlAu10 (Pmmm) -0.019, +430
Ag5AuCl12 (P-1) -0.264, +432
AuCl (P42/ncm) -0.077, +437
TlAu3 (Pmmn) 0.083, +442
KAgCl4 (P21/c) -0.859, +445
Sn2Au3 (Fdd2) -0.050, +446
TlSn6Au12 (R-3) -0.021, +446
AgCl2 (C2/m) -0.254, +446
K4Ag3Cl12 (Im-3) -0.971, +460
AgCl2 (P-1) -0.239, +462
KAg12 (I4/mmm) 0.076, +464
K6AuCl5 (C2/m) -1.812, +471
SnAu (P63/mmc) -0.134, +477
KCl2 (C2/m) -1.421, +486
Sn16Au19 (P1) -0.072, +489
Sn4Au5 (P21/c) -0.055, +491
Sn5Au6 (C2/c) -0.066, +492
Sn4Au5 (C2) -0.053, +494
TlAu2 (Fd-3m) 0.035, +503
AuCl2 (P-1) -0.160, +515
KTl2Au9 (R-3m) -0.040, +519
TlAu2 (P63/mmc) 0.051, +519
K5AuCl4 (C2/m) -1.741, +525
KAu5 (P6/mmm) -0.120, +529
TlCl4 (C2/m) -0.526, +538
AgAuCl6 (C2/m) -0.215, +549
K6Cl5 (C2/m) -1.934, +552
SnAu (Fm-3m) -0.057, +554
AgSn3Au2 (Pnma) -0.064, +560
AuCl3 (P21/c) -0.195, +560
AuCl3 (P21/c) -0.193, +562
K2Ag17 (R-3m) 0.072, +562
Tl2SnAu4 (P-1) -0.001, +570
KAg2Au3 (P6/mmm) -0.092, +583
Sn4Au3 (C2/m) -0.109, +584
Tl3Au5 (P-1) 0.067, +590
TlSnAu2 (P21/m) -0.047, +601
Ag3Cl8 (P-1) -0.150, +604
AuCl2 (C2/m) -0.069, +605
Sn3Au2 (P63/mmc) -0.108, +618
Tl2Au3 (Fdd2) 0.064, +619
K4AuCl3 (Pm-3m) -1.622, +621
KCl3 (Pnma) -1.058, +621
K2Ag5Au5 (Pmmm) -0.059, +622
K2Sn7Au12 (P-3) -0.147, +623
AgSn4Au2 (C2/m) -0.067, +638
KSn4Au6 (P-6) -0.142, +647
TlCl5 (Pm) -0.404, +648
KAg3Au2 (P6/mmm) -0.039, +648
Tl2Au3 (P-3m1) 0.096, +651
Sn7Au5 (C2/m) -0.055, +652
Tl2Sn3Au4 (Cmce) -0.053, +655
Tl3Au4 (P21/m) 0.071, +662
Tl3SnAu4 (Pmm2) -0.002, +665
K3Cl8 (P-1) -1.069, +672
Tl6Au7 (R-3m) 0.040, +675
Sn2Au (Pbca) -0.123, +680
AgCl3 (P21/c) -0.080, +694
TlSn2Au2 (P21/m) -0.059, +697
KSn2Au4 (I-4c2) -0.191, +700
Tl2Sn2Au3 (C2/m) -0.034, +702
Tl5Au6 (Cmmm) 0.078, +704
KCl3 (R-3m) -0.968, +711
K2Au7 (R-3m) -0.139, +716
TlAu (P21/m) 0.033, +718
K4Cl3 (R-3m) -1.837, +721
TlAu (P63/mmc) 0.043, +729
TlAu (Pnma) 0.051, +736
Tl3Sn4Au4 (Immm) -0.058, +751
K3AuCl2 (I4/mmm) -1.447, +755
Tl2Sn12Au7 (P-6) -0.054, +763
KAg5 (P6/mmm) 0.063, +776
KSn4Au4 (P42/nmc) -0.181, +777
KCl5 (Cm) -0.673, +778
KSn6Au4 (Fddd) -0.221, +779
TlSnAu (Pnma) -0.058, +795
Tl2Sn5Au3 (Cmc21) -0.072, +800
AgCl5 (P21/m) -0.045, +803
Tl2SnAu2 (P-1) 0.018, +804
AuCl5 (Cmc21) -0.025, +810
KAu3 (R-3m) -0.145, +812
Tl4Au3 (P-3) 0.040, +818
KSn3Au3 (Pmmn) -0.236, +820
Tl5Au4 (C2/m) 0.064, +822
K3Ag2Au7 (R-3m) -0.139, +831
K3AgAu8 (R3m) -0.118, +846
TlSn12Au4 (Im-3) -0.077, +848
KSn2Au3 (C2/m) -0.184, +850
Tl7Au5 (Cm) 0.065, +859
Au2Cl13 (P-1) -0.007, +861
Ag2Cl13 (P-1) -0.016, +861
KAg4Sn2 (I4/mcm) -0.072, +863
TlSn2Au (Cmcm) -0.054, +883
KTl2Au4 (I4/mcm) -0.048, +886
Tl3Au2 (Pnma) 0.070, +886
K2Sn12Au7 (P-6) -0.159, +886
Sn4Au (Ccce) -0.050, +908
Tl5Au3 (Pbam) 0.063, +911
Tl7Au4 (P-6m2) 0.049, +912
Tl2Au (I4/mcm) 0.010, +913
KSn4Au3 (P4/mmm) -0.159, +914
Tl2Au (C2/m) 0.022, +924
K3Sn3Au8 (C2/m) -0.147, +926
K2Sn3Au5 (Ibam) -0.192, +927
Tl2Au (Fm-3m) 0.028, +930
K3TlAu8 (R3m) -0.133, +932
Tl2Au (I4/mcm) 0.050, +953
KAg4Sn6 (Fddd) -0.046, +982
KSn2Au2 (C2/m) -0.253, +982
K2Ag7 (R-3m) 0.069, +983
Tl7Au3 (Im-3m) 0.038, +984
K2AuCl (Cmcm) -1.134, +988
Cl2 (Cmce) 0.000, +996
Tl5Au2 (C2/c) 0.040, +1005
K3Au7 (Cmmm) -0.127, +1015
KAg3Sn3 (Pmmn) -0.071, +1018
KTl6Au4 (P-6m2) -0.058, +1023
Tl3Au (Cmcm) 0.016, +1028
KSn2Au2 (I4/mmm) -0.203, +1032
KTl6Au4 (Fddd) -0.044, +1036
KSn3Au2 (C2/m) -0.186, +1041
KSnAu2 (Pnma) -0.203, +1043

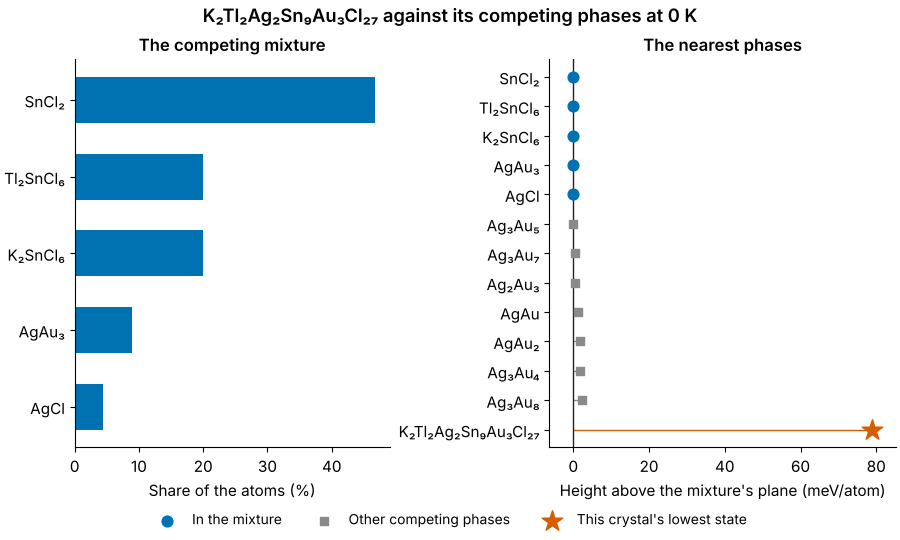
At 0 K the lowest state of K2Tl2Ag2Sn9Au3Cl27 lies 78.9 meV/atom above the lowest mixture of the competing phases that were tried, which by shares of the atoms is 47% SnCl2, 20% Tl2SnCl6, 20% K2SnCl6, 8.9% AgAu3 and 4.4% AgCl. On the right, the lowest form of each nearby phase is set against a plane through the mixture's energies. With fewer phases than elements that plane isn't unique, so the other phases' heights depend on its choice.

## The polymorphs against temperature

A polymorph is one ordered structure, or one framework with all its orderings, and states of nearly the same structure count as one. Its free energy is its static energy, with the free energy of its own orderings if it has any, plus harmonic vibrations, which for a framework are interpolated between those of up to three orderings. The symmetry copies of a framework's lowest ordering don't count as entropy in it, though some may remain where its symmetry wasn't found. Polymorphs don't mix: at each temperature the crystal takes the one of lowest free energy. The harmonic estimate flatters floppy frameworks, above all when hot, and knows nothing of melting. Orderings are worked out for only a few frameworks at most, so any other polymorph has no entropy of mixing, and its free energy is an upper bound.

The polymorphs in order of free energy at 300 K, with the space group (at a tolerance of its own, so it can differ from the other tables') and the volume in Å³/atom of the lowest state, and the energy in meV per atom above the products: static, and then the free energy at 100, 300, 600 and 900 K:
S2, P1, 28.91: +78.9; +79.0, +77.2, +80.8, +115.0 (its lowest state is S1)
S6, P1, 28.85: +79.6; +79.5, +77.2, +80.3, +114.1
F1, P1, 28.93: +79.6; +79.7, +77.4, +79.3, +111.7 (orderings of one framework)
S25, P1, 28.79: +82.1; +82.0, +79.7, +82.7, +116.5
S13, P1, 28.98: +81.2; +81.4, +79.9, +83.7, +118.1
S35, P1, 29.34: +83.3; +83.0, +80.3, +82.6, +115.8
S27, P1, 29.02: +82.4; +82.5, +80.4, +83.7, +117.8
S37, P1, 29.38: +83.0; +82.8, +80.4, +82.9, +116.2 (its lowest state is S32)
S55, P1, 28.99: +83.8; +83.5, +80.6, +82.7, +115.7
S54, P1, 29.21: +83.7; +83.6, +81.2, +83.9, +117.4
S36, P1, 29.59: +83.3; +83.3, +81.3, +84.6, +118.8
S69, P1, 28.77: +84.4; +84.1, +81.4, +83.7, +116.8
S74, P1, 28.93: +84.3; +84.2, +81.5, +83.7, +116.7 (its lowest state is S66)
S52, P1, 29.00: +83.7; +83.8, +81.7, +84.8, +118.7
S44, P1, 28.61: +83.6; +83.7, +81.8, +85.3, +119.6
S153, P1, 28.64: +88.8; +87.2, +82.5, +81.8, +111.8
S110, P1, 28.03: +86.6; +86.0, +82.6, +83.9, +116.0
S168, P1, 28.67: +89.2; +87.7, +83.1, +82.5, +112.7
S156, P1, 28.41: +88.9; +87.6, +83.5, +83.7, +114.6
S192, P1, 28.08: +89.9; +89.3, +86.0, +87.4, +119.7 (vibrations borrowed from the most alike state)

Would K2Tl2Ag2Sn9Au3Cl27 split into other compounds? At each temperature in K, its lowest polymorph, that polymorph's free energy in meV per atom above the products', so that it splits where this is positive, and the reaction:
0 (static): S1, +78.9; K2Tl2Ag2Sn9Au3Cl27 → AgCl + Tl2SnCl6 + 7 SnCl2 + K2SnCl6 + AgAu3
100: S2, +79.0; K2Tl2Ag2Sn9Au3Cl27 → AgCl + Tl2SnCl6 + 7 SnCl2 + AgAu3 + K2SnCl6
200: S2, +78.0; K2Tl2Ag2Sn9Au3Cl27 → AgCl + Tl2SnCl6 + 7 SnCl2 + AgAu3 + K2SnCl6
300: S2, +77.2; K2Tl2Ag2Sn9Au3Cl27 → AgCl + Tl2SnCl6 + 7 SnCl2 + AgAu3 + K2SnCl6
450: F1, +75.7; K2Tl2Ag2Sn9Au3Cl27 → AgCl + Tl2SnCl6 + 7 SnCl2 + AgAu3 + K2SnCl6
600: F1, +79.3; 8 K2Tl2Ag2Sn9Au3Cl27 → 10 TlSn2Cl5 + 16 KSn2Cl5 + 3 Tl2SnCl6 + 12 AgAu + 4 AgAu3 + 17 SnCl4 (gas)
750: F1, +89.2; 2 K2Tl2Ag2Sn9Au3Cl27 → 4 TlSn2Cl5 + KSn2Cl5 + 3 AgAu + AgAu3 + 3 KSnCl3 + 5 SnCl4 (gas)
900: F1, +111.7; 10 K2Tl2Ag2Sn9Au3Cl27 → 16 KCl + 15 AgAu + 5 AgAu3 + 4 KTl5Cl6 + 65 SnCl2 (gas) + 25 SnCl4 (gas)

In this potential, at 100, 200, 300 and 450 K K2Tl2Ag2Sn9Au3Cl27 is unstable, and would split into AgAu3, AgCl, K2SnCl6, SnCl2 and Tl2SnCl6; at 600 K it is unstable, and would split into AgAu, AgAu3, KSn2Cl5, Tl2SnCl6, TlSn2Cl5 and SnCl4 gas; at 750 K it is unstable, and would split into AgAu, AgAu3, KSn2Cl5, KSnCl3, TlSn2Cl5 and SnCl4 gas; at 900 K it is unstable, and would split into AgAu, AgAu3, KCl, KTl5Cl6, SnCl2 gas and SnCl4 gas. The products are the lowest mixture of the competing phases at each temperature, as ordered harmonic solids or ideal gases at 1 bar. There are no liquids, so a temperature at which a gas appears is rough. They form no solid solutions, which flatters a hot crystal. Nothing here says how fast it would split. SnCl2 and K2SnCl6 had over 1% of imaginary modes in a small supercell, which were counted as real, so the products' free energy is rough.

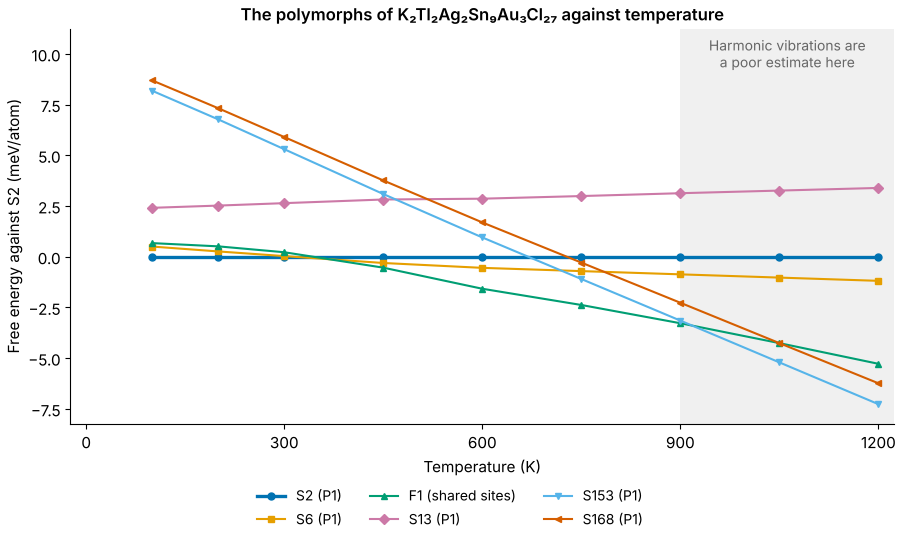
The free energies of the 6 polymorphs that come nearest to the lowest at some temperature up to 900 K, each with harmonic vibrations and any orderings of its own. The lowest is S2 from 100 to 300 K and F1 from 450 to 900 K. The next is S6 at 300 K, 0.0 meV/atom higher, and S153 at 900 K, 0.1 meV/atom higher.

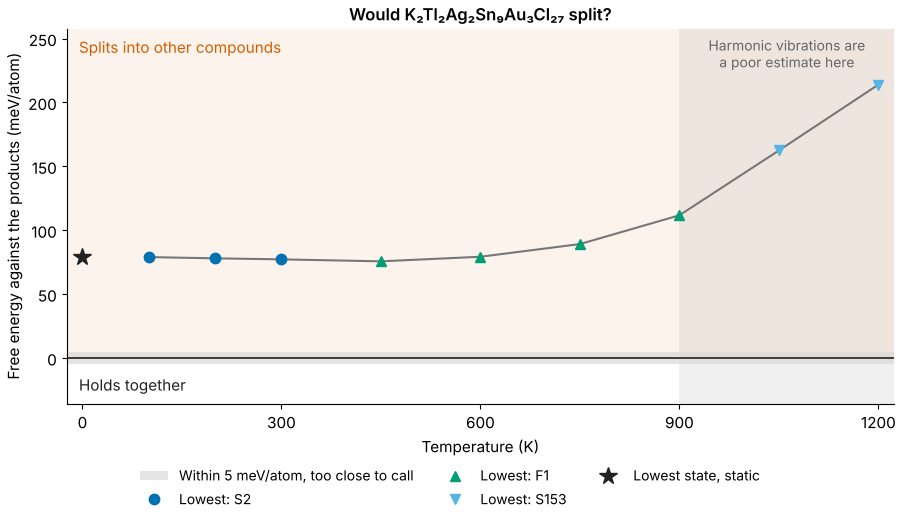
The free energy of the lowest polymorph against the lowest products at each temperature, in the learned potential with harmonic vibrations on both sides. It lies at +77.2 meV/atom at 300 K and +111.7 at 900 K. The products are AgAu3, AgCl, K2SnCl6, SnCl2 and Tl2SnCl6 at 300 K, and AgAu, AgAu3, KCl, KTl5Cl6, SnCl2 gas and SnCl4 gas at 900 K. By 1200 K they are AgAu, AgAu2, KCl, SnCl2 gas, SnCl4 gas and TlCl gas. They form no solid solutions, and nothing is allowed to melt.
